# Growing a film: the amorphous limit and substrates: Ta5Sb4As5Se8N18, polymorph F1

The nominal charges in Ta5Sb4As5Se8N18 are Ta +5, Sb +5, As +5, Se -2 and N -3.

Five copies of S1, of 120 atoms each, were melted in the learned potential at 3200 K, which is superheated and no melting point, and held there for 8 ps. Each liquid was relaxed as it stood, and also cooled from 2400 to 640 K at 55 K/ps and then relaxed.

To melt it, the crystal was expanded and heated in steps. The slowest element's mean square displacement in each step, as the median of the five, and then in each held liquid over its second half:
```
1200 K  0.27 Å²
1600 K  1.24 Å²
2000 K  1.90 Å²
2500 K  3.77 Å²
3200 K  7.74 Å²
in the liquids: 11.8 14.7 15.3 18.8 10.4 Å²
```

Energies in meV/atom at 0 K. Strongest Bragg peak (S1 has 0.49; above 0.5 not counted as a glass, a test that a recrystallised sample would pass here). Share of the nominal anions bonded to another one.
```
melt  quench   E - E(S1)  V/V(S1)  Bragg peak  paired anions
   1  at once     +169.7     1.13        0.18           0.65  not fully relaxed
   2  at once     +139.6     1.13        0.17           0.56  not fully relaxed
   3  at once     +189.9     1.13        0.30           0.56
   4  at once     +193.2     1.11        0.15           0.64  not fully relaxed
   5  at once     +170.1     1.10        0.12           0.62
   1  cooled      +112.1     1.16        0.38           0.54
   2  cooled      +110.5     1.17        0.18           0.56
   3  cooled      +119.0     1.12        0.21           0.54  not fully relaxed
   4  cooled       +93.4     1.15        0.15           0.56
   5  cooled      +142.9     1.13        0.19           0.62
at once: 5 glasses, lowest +139.6, mean +172.5, standard deviation 21.4
cooled: 5 glasses, lowest +93.4, mean +115.6, standard deviation 17.9
```

The samples are small and were cooled in picoseconds, so a real amorphous film would lie lower, and the limit is an upper bound. The standard deviation is between melts, and leaves out the error of the potential. Only lattices were compared, with nothing calculated of the interface or of reactions at it. Matches in large cells often arise by chance.

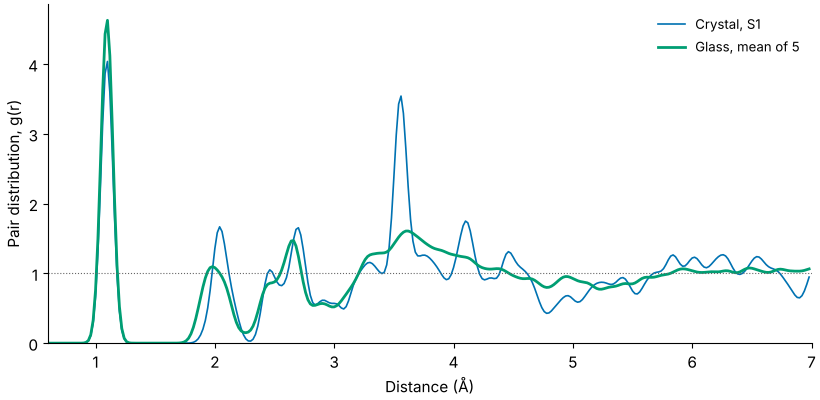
The pair distribution of all atoms in S1 and in the cooled glasses, broadened by 0.05 Å.

Each close polymorph's matches follow. Planes are indexed in the conventional cell on the first line, and a positive strain stretches the film.

```
F1: P1, a b c 3.563 11.625 21.603, angles 82.7 86.3 81.1, from DFT, at this ordering's positions with shared sites taken as one
substrates that match: 0 of 29
```

```
S3: P1, a b c 3.576 11.627 21.493, angles 82.4 86.8 81.2, from DFT
substrates that match: 0 of 29
```

```
F2: P1, a b c 3.574 11.654 21.420, angles 82.2 86.6 81.1, from DFT, at this ordering's positions with shared sites taken as one
substrates that match: 0 of 29
```

```
S2: P1, a b c 3.546 11.712 21.527, angles 96.3 93.2 98.7, from DFT
substrates that match: 0 of 29
```

```
F3: P1, a b c 3.573 11.644 21.455, angles 82.5 86.9 81.2, from DFT, at this ordering's positions with shared sites taken as one
substrates that match: 0 of 29
```

```
S8: P1, a b c 3.551 11.646 21.617, angles 94.8 93.5 98.7, from DFT
substrates that match: 0 of 29
```

```
S11: P1, a b c 3.555 12.256 22.086, angles 105.2 93.0 98.2, from DFT
substrates that match: 0 of 29
```

```
S7: P1, a b c 3.564 11.581 22.047, angles 85.2 88.5 81.2, from DFT
substrates that match: 0 of 29
```

```
S12: P1, a b c 3.553 12.264 22.300, angles 104.4 93.5 98.2, from DFT
substrates that match: 0 of 29
```

```
S6: P1, a b c 3.574 11.614 21.550, angles 96.1 93.7 98.8, from DFT
substrates that match: 0 of 29
```

```
S32: P1, a b c 3.665 12.835 20.545, angles 102.3 91.9 98.1, from DFT
substrates that match: 0 of 29
```
